# Compression and biaxial strain: CaAlSClO, polymorph S2

The nominal charges in CaAlSClO are Ca +2, Al +3, S -2, Cl -1 and O -2.

## Compression and biaxial strain of CaAlSClO, polymorph S2

The elastic constants hold for small strains. These calculations go further, to see how the crystal stiffens under pressure, which of its bonds give way, and what it would cost to hold it to a substrate. They also follow its gap.

### The set-up

The settings and the unstrained structure are those of the elastic constants: VASP with plane waves up to 600 eV and r²SCAN+rVV10, in a cell of 60 atoms with a 3×2×1 k-mesh. There is no spin polarisation or spin–orbit coupling. Normal stresses first have the finite basis's offset taken off, which the strained cells put at 0.058 GPa, with tension positive, times the unstrained volume over the cell's own. The unstrained cell keeps a stress of -0.010 -0.012 -0.009 0.001 -0.003 0.000 GPa, with tension positive and in the order xx, yy, zz, yz, xz, xy. All pressures, stresses and energies here are counted from the unstrained cell's. A gap is the least over the k-mesh and the two k-points at which an earlier k-mesh had its band edges, so an edge that moved elsewhere, or to another k-point that was equivalent before the strain, would be missed. The k-points are in the calculated cell's reciprocal vectors. A relaxation starts from a guess in the open learned potential PET-OMat, as far as that stays near the start, and DFT takes it to forces under 10 meV/Å, or 20 after eight points. One that doesn't get there may end by repeating its best geometry. For each point the listings have VASP's last cycle, its energy in eV and its stress, and then the largest force. The stress is in kbar, in the order xx, yy, zz, xy, yz, zx, and is positive in compression, so a tenth of the mean of the first three is a pressure in GPa. The unstrained cell's last point was:

```
DAV:  14    -0.607778429101E+03   -0.12005E-08   -0.10050E-09  1200   0.211E-04
   1 F= -.60777843E+03 E0= -.60777843E+03  d E =-.913926E-21
  in kB      -0.48354    -0.46191    -0.49222     0.00207    -0.00939     0.02723
```

The levels, in eV, are:

```
on the mesh  k = 0.0000 0.5000 0.0000  highest filled 3.2869  lowest empty 7.1922
on the mesh  k = 0.0000 0.0000 0.0000  highest filled 3.2773  lowest empty 6.8348
at an edge   k = 0.0000 0.5000 0.0000  highest filled 3.2869  lowest empty 7.1922
at an edge   k = 0.0000 0.0000 0.0000  highest filled 3.2773  lowest empty 6.8348
```

The gap is 6.8348 − 3.2869 = 3.5479 eV.

### Under pressure

At each pressure the cell and the atoms relax to the least enthalpy, E + PV. The cell keeps its atoms and whatever symmetry it has, so a transition that needs a larger or less symmetric one would not show. Space groups are those found within 0.01 Å.

At a target of 0.75 GPa the points were:

```
point 1
DAV:  10    -0.607721998415E+03    0.49092E-06   -0.11349E-05  2104   0.964E-03
   1 F= -.60772200E+03 E0= -.60772200E+03  d E =-.667959E-24
  in kB       6.67499     6.82297     6.71109     0.01211    -0.02128     0.03536
  largest force 26.1 meV/Å
point 2
DAV:   7    -0.607721814538E+03   -0.16088E-05   -0.19300E-05  2240   0.163E-02
   1 F= -.60772181E+03 E0= -.60772181E+03  d E =-.201769E-15
  in kB       6.99686     7.01127     6.94869    -0.00947    -0.01880     0.03759
  largest force 7.6 meV/Å
```

The last point's cell, positions and forces are:

```
  volume of cell :     1232.51
      direct lattice vectors                 reciprocal lattice vectors
     7.345013096  0.002161657  0.002650231     0.136129596  0.029436860  0.023657818
    -2.391066079 11.049288819  0.010081113    -0.000031666  0.090483974  0.013958874
    -2.131928945 -2.342955465 15.182629129    -0.000023741 -0.000065219  0.065851347

 POSITION                                       TOTAL-FORCE (eV/Angst)
 -----------------------------------------------------------------------------------
      2.52074      1.55174     14.48211        -0.000504      0.001363     -0.001675
      3.46519      9.41978      0.24915        -0.001003      0.001605      0.003068
     -1.23984      8.46300      0.51462        -0.000773      0.001291      0.001180
     -2.19480      0.62472     14.79957        -0.000354      0.001127     -0.001875
     -0.70136      5.21758     14.82012        -0.001328      0.001842      0.002287
      2.61983      2.07060      0.12647        -0.001084      0.000770     -0.001179
      5.19874      1.11121      0.00800        -0.000418      0.001437     -0.000525
      1.88297      4.32025     14.79987         0.000078      0.001940     -0.000684
     -1.59961     -2.13205     14.89120         0.000896     -0.001846     -0.002307
     -0.66460      5.74799      0.21730        -0.000112      0.001629     -0.000734
      1.98117      4.78046      0.22079        -0.000663      0.000122     -0.000381
     -1.39275      7.91014     14.86504        -0.000881      0.003569     -0.000130
     -2.24133      9.88716      0.85229         0.001784     -0.001241     -0.000774
      4.53371     -0.97475     14.22498         0.000286      0.000829      0.001374
      5.36664      6.83775      0.82298         0.000029      0.000818      0.001236
      4.21863      2.07727     14.21528        -0.000418     -0.000204      0.001603
      4.29763      2.58637      0.48538         0.000803      0.000513      0.000538
      1.21706      2.73394     14.23746         0.000096      0.000502      0.001177
      2.18920     10.59851      0.64190        -0.000232     -0.001033     -0.000269
      0.93851      5.75715     14.24553        -0.000014     -0.001641     -0.000571
      1.01080      6.20426      0.72540         0.002021     -0.000445     -0.007305
     -2.07337      6.30070     14.45417        -0.000808     -0.000611      0.000012
      1.33936      3.16172      0.74661        -0.001553      0.000194      0.000886
      0.06742     -1.71999     14.36128        -0.002121      0.000601     -0.000485
      4.12032     -0.88465     12.09664         0.001821     -0.000017      0.000910
     -2.33322     10.41646      2.94725         0.000168     -0.000715      0.000955
      4.49704      2.62310     12.13141         0.000572     -0.001124     -0.000617
      4.64490      6.86881      2.87991        -0.000929      0.000935     -0.000570
      0.58808      2.77363     12.18078        -0.003584      0.003424      0.005617
      4.80566      3.60102      2.28030         0.001361     -0.001551      0.000596
      0.66999      6.58643     12.23543         0.000888      0.000484     -0.001553
      3.98138     -0.14804      2.67317        -0.001618     -0.000965      0.002158
     -3.17062      5.88929     12.68489        -0.001655      0.004334      0.001509
      1.13819      6.80491      2.79253         0.002186     -0.000765      0.000676
      0.17924     -1.34307     12.26181         0.001416     -0.000677     -0.001244
      1.03584      2.92733      2.88432        -0.002374     -0.000395      0.000038
      1.81790      8.06937      9.02075        -0.000398     -0.000360     -0.000848
     -2.85287      8.59520      6.07317        -0.000136     -0.000248      0.001389
     -0.07243      1.38023      5.98532         0.000609      0.000448      0.002121
     -2.05267      5.17456      5.96345        -0.000048     -0.000999      0.000882
      4.60071      0.86101      8.92416         0.000683      0.000268     -0.001307
      3.82484      4.29833      9.06788        -0.000283      0.000286     -0.001114
      0.18590      3.68152      9.01740         0.002033      0.000299     -0.002111
      0.73000      9.38008      5.61890         0.000298      0.000398      0.001467
      1.07065      0.09770      9.36982         0.000565     -0.000665     -0.001494
      1.55919      5.78476      6.00721        -0.001325     -0.001794      0.002360
     -1.96824      7.20040      9.52620         0.000165     -0.000533     -0.001019
      3.74932      2.29506      5.47997         0.000294      0.000590      0.001415
     -0.72128      7.24676      4.76250        -0.001066      0.000843      0.001394
     -1.09387      0.77479     11.10499         0.000782     -0.002149     -0.002725
      3.54338      6.60573      7.57789        -0.000825     -0.001354      0.000033
     -1.77823      2.85712      7.43472         0.001647      0.000384     -0.002045
      5.93715      1.65257      3.63263         0.001078      0.000562      0.002355
     -1.20118      4.76948     11.16857         0.002359     -0.001461     -0.001494
      2.00687      0.56967      4.37410         0.000490      0.000622      0.000877
      2.48876      2.23273     10.27197         0.002007     -0.002113     -0.003104
      2.92367      4.76411      3.83572        -0.000446     -0.002581      0.003348
      3.16969      7.88696     11.35871        -0.000039     -0.003757     -0.001710
      2.87677      8.75672      3.85747        -0.000295     -0.001142     -0.001330
     -0.21677      8.92334     10.65510        -0.000128     -0.001646     -0.000282
 -----------------------------------------------------------------------------------
    total drift:                               -0.008738      0.006186      0.003183
```

The levels, in eV, are:

```
on the mesh  k = 0.0000 0.5000 0.0000  highest filled 3.4455  lowest empty 7.3461
on the mesh  k = 0.0000 0.0000 0.0000  highest filled 3.4372  lowest empty 7.0650
at an edge   k = 0.0000 0.5000 0.0000  highest filled 3.4457  lowest empty 7.3461
at an edge   k = 0.0000 0.0000 0.0000  highest filled 3.4373  lowest empty 7.0650
```

The gap is 7.0650 − 3.4457 = 3.6193 eV.

At a target of 2.00 GPa the points were:

```
point 1
DAV:  10    -0.607422416214E+03    0.25617E-05   -0.19410E-05  2600   0.121E-02
   1 F= -.60742242E+03 E0= -.60742242E+03  d E =-.659963E-11
  in kB      18.67019    18.90389    18.76584    -0.03878    -0.06159    -0.03560
  largest force 49.9 meV/Å
point 2
DAV:  10    -0.607423922661E+03    0.14753E-05   -0.67298E-06  1968   0.100E-02
   1 F= -.60742392E+03 E0= -.60742392E+03  d E =-.116054E-24
  in kB      19.50795    19.42892    19.49066    -0.05161     0.05109     0.00643
  largest force 28.9 meV/Å
point 3
DAV:   7    -0.607416530731E+03   -0.19586E-05   -0.86462E-06  2016   0.118E-02
   1 F= -.60741653E+03 E0= -.60741653E+03  d E =-.871725E-23
  in kB      19.51240    19.52830    19.57387    -0.00932     0.00446     0.02530
  largest force 5.8 meV/Å
```

The last point's cell, positions and forces are:

```
  volume of cell :     1196.75
      direct lattice vectors                 reciprocal lattice vectors
     7.293255783  0.002544015  0.020777337     0.137035190  0.029638307  0.023675142
    -2.373612509 10.971199272  0.004251935    -0.000072162  0.091126634  0.014172452
    -2.079226758 -2.326290065 14.947092310    -0.000190466 -0.000067121  0.066865703

 POSITION                                       TOTAL-FORCE (eV/Angst)
 -----------------------------------------------------------------------------------
      2.55028      1.50337     14.24368         0.000201     -0.002231     -0.001357
      3.45555      9.32149      0.25941        -0.000219     -0.003144      0.000461
     -1.19956      8.38045      0.52731         0.000637     -0.000312      0.001797
     -2.12349      0.60373     14.56558         0.000456     -0.000244      0.000161
     -0.64098      5.15223     14.55096         0.001535     -0.001328     -0.004513
      2.60911      2.03178      0.16154        -0.000119     -0.001180      0.000787
      5.17878      1.08182      0.03515         0.000848     -0.001719      0.000704
      1.93093      4.26708     14.57302         0.000659      0.000140     -0.000924
     -1.54006     -2.14280     14.64553         0.000304     -0.003137     -0.001664
     -0.64542      5.68397      0.22131         0.000102      0.000072      0.000148
      1.98791      4.72818      0.24644         0.001370     -0.000970      0.001443
     -1.32557      7.83450     14.61871         0.000643     -0.000675     -0.000592
     -2.20837      9.79610      0.84652        -0.000683     -0.000053     -0.000141
      4.54931     -0.98404     14.00344        -0.000387      0.000776     -0.000028
      5.33853      6.76668      0.84951        -0.000562      0.000032      0.000402
      4.24012      2.04669     13.99349        -0.000009      0.000312     -0.000090
      4.28047      2.55203      0.51058        -0.000020      0.000332      0.000470
      1.25691      2.69041     14.01499         0.000141      0.000359      0.000214
      2.18376     10.49530      0.65314         0.000004      0.000649      0.001472
      1.00119      5.69900     13.99292        -0.000782     -0.000397     -0.000904
      1.02065      6.15434      0.72284        -0.000601      0.001545      0.005516
     -2.01123      6.23546     14.20696         0.000741      0.001468     -0.000759
      1.33146      3.12275      0.77023        -0.000332      0.000406      0.000904
      0.12187     -1.71843     14.13244        -0.000002      0.000646     -0.000338
      4.11422     -0.85386     11.88697        -0.000656      0.000641     -0.000117
     -2.31932     10.35110      2.92781        -0.000401      0.000127     -0.000034
      4.49361      2.62004     11.92078        -0.000440      0.000859      0.000231
      4.60092      6.84109      2.89248        -0.001010      0.000877     -0.001127
      0.60541      2.76179     11.97359         0.001487     -0.001034     -0.004814
      4.79550      3.61465      2.27159         0.000277      0.000195      0.001607
      0.69898      6.56134     12.00298        -0.000584      0.000865      0.000514
      3.92589     -0.13855      2.67158        -0.000335     -0.001473     -0.000612
     -3.16183      5.84994     12.46985        -0.000490     -0.000740     -0.001937
      1.13004      6.79495      2.77265         0.000498      0.001228      0.001658
      0.22644     -1.30319     12.04538         0.000411      0.000174      0.000009
      1.01362      2.91647      2.90267        -0.000902      0.000314     -0.000932
      1.85673      8.08176      8.82711        -0.000434     -0.000229      0.000649
     -2.81148      8.58947      6.03985        -0.000086      0.000945      0.000289
     -0.11326      1.31789      5.95004         0.000454     -0.000114      0.000161
     -2.02502      5.14314      5.84402         0.000086      0.000269     -0.000142
      4.56661      0.82036      8.74057         0.000253     -0.000905     -0.000242
      3.80034      4.28272      8.96338         0.000534     -0.000348      0.000424
      0.23464      3.67678      8.84046         0.000790     -0.000267     -0.001136
      0.74245      9.35123      5.63812        -0.000412     -0.000061      0.000252
      1.06448      0.08276      9.12865        -0.000060     -0.000378      0.000607
      1.50981      5.74380      5.96351        -0.001978     -0.001070      0.001767
     -1.89562      7.13540      9.33069         0.000746     -0.000025     -0.000945
      3.67926      2.32107      5.45018        -0.000171     -0.000138      0.000789
     -0.71120      7.25097      4.72827        -0.000647      0.001104      0.000671
     -1.06064      0.77949     10.87829         0.000755      0.001301     -0.000309
      3.53114      6.54800      7.46110        -0.000986     -0.000392      0.000022
     -1.76401      2.86623      7.32823         0.001446      0.001401     -0.000389
      5.87428      1.64850      3.62524        -0.000835      0.000392      0.000172
     -1.17088      4.75538     10.96745         0.000250      0.000100      0.000446
      1.97480      0.56902      4.38018         0.000161      0.000731      0.000196
      2.48797      2.18092     10.08751        -0.000563     -0.000220      0.000209
      2.89648      4.74493      3.81656        -0.001206      0.001443     -0.000911
      3.19051      7.86060     11.15335         0.000169      0.001377     -0.000348
      2.85326      8.72209      3.86488        -0.000511      0.001161      0.000230
     -0.17760      8.87808     10.42944         0.000465      0.000542     -0.000081
 -----------------------------------------------------------------------------------
    total drift:                                0.003269     -0.009722     -0.000227
```

The levels, in eV, are:

```
on the mesh  k = 0.0000 0.5000 0.0000  highest filled 3.6856  lowest empty 7.5779
on the mesh  k = 0.0000 0.0000 0.0000  highest filled 3.6784  lowest empty 7.4121
at an edge   k = 0.0000 0.5000 0.0000  highest filled 3.6857  lowest empty 7.5780
at an edge   k = 0.0000 0.0000 0.0000  highest filled 3.6784  lowest empty 7.4121
```

The gap is 7.4121 − 3.6857 = 3.7264 eV.

At a target of 4.00 GPa the points were:

```
point 1
DAV:   9    -0.606484010901E+03   -0.16653E-05   -0.28420E-05  2392   0.274E-02
   1 F= -.60648401E+03 E0= -.60648401E+03  d E =-.209466E-12
  in kB      38.01703    38.44757    38.13132     0.11885    -0.25408     0.05810
  largest force 87.3 meV/Å
point 2
DAV:  10    -0.606509991803E+03   -0.10620E-06   -0.19734E-05  2544   0.136E-02
   1 F= -.60650999E+03 E0= -.60650999E+03  d E =-.126002E-25
  in kB      39.19370    39.31105    39.19165    -0.21675    -0.02093    -0.07198
  largest force 56.3 meV/Å
point 3
DAV:   7    -0.606494379810E+03   -0.16527E-05   -0.10161E-05  1992   0.122E-02
   1 F= -.60649438E+03 E0= -.60649438E+03  d E =-.191744E-17
  in kB      39.47609    39.57475    39.62689    -0.06151     0.01755     0.03437
  largest force 23.9 meV/Å
point 4
DAV:   7    -0.606495814315E+03    0.55151E-06   -0.10685E-05  1920   0.123E-02
   1 F= -.60649581E+03 E0= -.60649581E+03  d E =-.187322E-13
  in kB      39.36188    39.41616    39.45365     0.02627     0.02561     0.05180
  largest force 5.2 meV/Å
```

The last point's cell, positions and forces are:

```
  volume of cell :     1147.45
      direct lattice vectors                 reciprocal lattice vectors
     7.220958793 -0.003551425  0.077892308     0.138251584  0.030076989  0.023080915
    -2.359130066 10.859947452 -0.020842073    -0.000111528  0.092085150  0.014537661
    -1.937086240 -2.309169256 14.611989760    -0.000737138 -0.000028984  0.068334647

 POSITION                                       TOTAL-FORCE (eV/Angst)
 -----------------------------------------------------------------------------------
      2.66052      1.42207     13.92238         0.001208      0.002178      0.003911
      3.43048      9.17746      0.27641         0.001540      0.003838      0.000352
     -1.15332      8.26523      0.52989        -0.000581      0.000928      0.001166
     -1.95625      0.56885     14.23472        -0.001381      0.001368     -0.001043
     -0.49194      5.05141     14.16428         0.000703      0.001493      0.004105
      2.58748      1.97474      0.22771         0.001777      0.001992     -0.003902
      5.15035      1.03816      0.09863        -0.000787     -0.000090     -0.000842
      2.06306      4.18007     14.26970        -0.000858     -0.001558     -0.000078
     -1.38884     -2.16549     14.28793        -0.000085      0.001583      0.000431
     -0.62136      5.59556      0.22296        -0.001503      0.000086     -0.001877
      1.99402      4.65465      0.29424        -0.001081     -0.000025     -0.003001
     -1.16926      7.72214     14.26121        -0.002010     -0.000419      0.001383
     -2.17669      9.66784      0.81502        -0.000254     -0.000360      0.000058
      4.64114     -1.00746     13.71435        -0.001482     -0.001433      0.001164
      5.29135      6.65969      0.90998         0.000718     -0.000211      0.000362
      4.34109      1.99075     13.70521         0.000368      0.000494      0.000750
      4.24994      2.50004      0.56329        -0.000320     -0.000810     -0.000593
      1.38237      2.61693     13.71456        -0.000401     -0.000404      0.000216
      2.16417     10.34402      0.67286        -0.000199     -0.001121      0.000596
      1.15975      5.60258     13.63763        -0.000527      0.001076     -0.000198
      1.03007      6.08695      0.71914        -0.001125     -0.001936      0.000342
     -1.85873      6.13588     13.84892         0.000383     -0.001228     -0.000040
      1.31243      3.06939      0.81155         0.000357     -0.001118      0.000555
      0.26926     -1.72091     13.81542         0.001272      0.000068      0.000400
      4.17983     -0.82394     11.61465        -0.000127      0.001802     -0.001046
     -2.32273     10.28238      2.86709         0.001362     -0.000639      0.001544
      4.56399      2.59946     11.64912         0.000156     -0.000175     -0.001518
      4.53399      6.81379      2.93143         0.001113     -0.002551      0.001144
      0.70399      2.73469     11.69500        -0.000107     -0.001197     -0.001411
      4.75636      3.63847      2.27457        -0.000325     -0.000059      0.000399
      0.81661      6.50566     11.67290        -0.001691      0.002856      0.003114
      3.83553     -0.13031      2.68513        -0.000175      0.001567      0.000435
     -3.07285      5.78791     12.15101         0.003303      0.000916     -0.003095
      1.11750      6.79562      2.73788        -0.001714     -0.002085      0.003548
      0.37148     -1.23578     11.75053        -0.000886     -0.003162     -0.001507
      0.95935      2.91798      2.93471         0.000875     -0.000171      0.001032
      1.99944      8.09047      8.58208        -0.000110     -0.002044     -0.000078
     -2.75287      8.56905      5.97303         0.000427      0.000600     -0.001415
     -0.21812      1.20740      5.87437         0.001978      0.001719      0.001139
     -1.94436      5.08080      5.64938         0.001250     -0.001276      0.000256
      4.57947      0.74045      8.50855        -0.000652      0.000260      0.001192
      3.77063      4.24576      8.85028         0.000214      0.000916      0.000248
      0.32081      3.56267      8.59810        -0.001542     -0.002603     -0.002631
      0.73481      9.33021      5.65806         0.001472     -0.000374     -0.000971
      1.14042      0.01752      8.79889        -0.001333      0.000800     -0.001553
      1.46230      5.73644      5.91282         0.000911     -0.000276     -0.000128
     -1.71641      7.01257      9.02451        -0.000318     -0.000511      0.002509
      3.54881      2.37176      5.44216         0.000172     -0.000975     -0.000530
     -0.69769      7.26631      4.66975        -0.002864      0.002752     -0.002061
     -0.93590      0.78563     10.53581         0.002107     -0.000247      0.001400
      3.55958      6.43629      7.31348         0.000473      0.000363      0.001166
     -1.74702      2.87728      7.16739         0.001238      0.001762     -0.000876
      5.75909      1.65011      3.63053         0.000003     -0.000064     -0.000130
     -1.04868      4.71637     10.68034         0.001121      0.000057      0.003187
      1.91274      0.58351      4.39096         0.000419      0.001087     -0.000329
      2.56258      2.05200      9.86807         0.001320      0.000072     -0.005082
      2.83432      4.73313      3.79058        -0.000987      0.000278      0.000456
      3.30121      7.81411     10.88464        -0.001817     -0.001845     -0.000041
      2.81147      8.68320      3.89954        -0.001302     -0.001599     -0.004545
     -0.05668      8.77686     10.12228         0.000302     -0.000348      0.001963
 -----------------------------------------------------------------------------------
    total drift:                                0.003910      0.003876      0.004623
```

The levels, in eV, are:

```
on the mesh  k = 0.0000 0.5000 0.0000  highest filled 4.0702  lowest empty 7.9178
on the mesh  k = 0.0000 0.0000 0.0000  highest filled 4.0501  lowest empty 7.8547
at an edge   k = 0.0000 0.5000 0.0000  highest filled 4.0704  lowest empty 7.9178
at an edge   k = 0.0000 0.0000 0.0000  highest filled 4.0502  lowest empty 7.8547
```

The gap is 7.8547 − 4.0704 = 3.7843 eV.

Together, the points are:

| pressure (GPa) | volume (Å³/atom) | energy (meV/atom) | a, b, c (Å) | space group | gap (eV) | Al–O (Å) | Al–S (Å) | Ca–Cl (Å) | Ca–S (Å) |
| --- | --- | --- | --- | --- | --- | --- | --- | --- | --- |
| 0.000 | 20.943 | 0.00 | 7.3789, 11.3562, 15.6703 | P1 | 3.548 | 1.8039 | 2.1605 | 2.8095 | 2.8042 |
| 0.748 | 20.542 | 0.94 | 7.3450, 11.3050, 15.5096 | P1 | 3.619 | 1.8000 | 2.1571 | 2.7937 | 2.7937 |
| 2.005 | 19.946 | 6.03 | 7.2933, 11.2250, 15.2693 | P1 | 3.726 | 1.7940 | 2.1521 | 2.7710 | 2.7777 |
| 3.995 | 19.124 | 21.38 | 7.2214, 11.1133, 14.9196 | P1 | 3.784 | 1.7862 | 2.1454 | 2.7424 | 2.7556 |

By 3.99 GPa the crystal's lengths have changed by -2.98% on average, and its mean bond lengths by -0.98% for Al–O, -0.70% for Al–S, -2.39% for Ca–Cl and -1.74% for Ca–S. The columns of bonds follow the same pairs of atoms at every pressure, those that at rest are within 1.2 times an atom's nearest distance and under 1 Å longer than the sum of the covalent radii, or else under 1.1 times that sum, counting only a cation's distances to anions.

The Birch–Murnaghan equation of third order is P = (3K/2)(x⁷ − x⁵)[1 + (3/4)(K′ − 4)(x² − 1)], with x = (V₀/V)^(1/3). With V₀ held at 20.943 Å³/atom, a fit to 4 points gives K = 37.8 ± 0.3 GPa and K′ = 3.38 ± 0.18, where the error bars are the standard errors of the fit. It returns the pressures 0.000 0.755 2.000 3.995 GPa, and misses none by more than 0.007. A single crystal under pressure has the same stress everywhere, so K should equal Reuss's bound from the elastic tensor, which is 36.6 GPa.

The parabola through the three points nearest to zero pressure gives the gap a slope of +99.3 ± 18.3 meV/GPa. Against the logarithm of the volume the slope, which is the gap's deformation potential, is -3.71 ± 1.04 eV. The error bar is the largest change as further points join the fit.

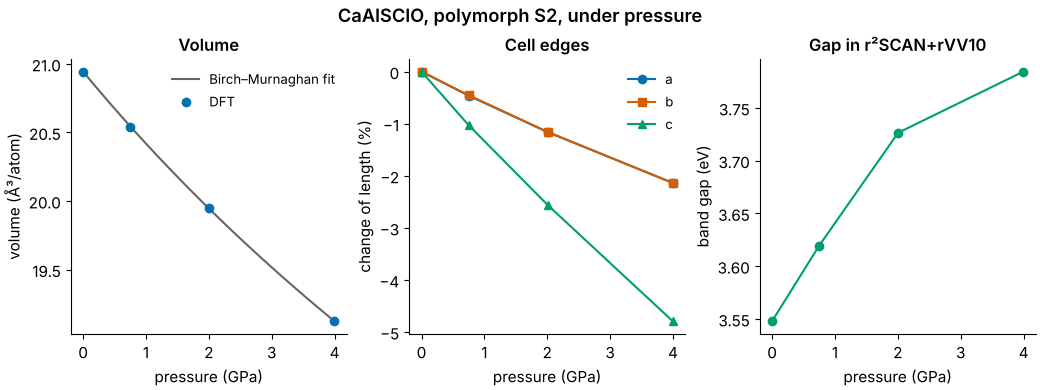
The volume of polymorph S2 against pressure (left), and the change in its cell's edges (middle) and its gap in DFT (right). That is the conventional P1 cell of these runs, whose a, b and c at rest are 7.38, 11.36 and 15.67 Å. At 3.99 GPa the volume is 8.7% smaller than at rest.

### As a strained film

The (0 0 1) planes are the lattice's most widely spaced, with the normal (0.00, 0.00, 1.00), and are the one orientation tried for a film. That plane is stretched or squeezed equally in all directions, as a substrate would hold it, with a positive misfit for a stretch, while the atoms, the thickness and the tilt of the cell's third axis relax. The cell is bulk crystal, with no surface or interface.

At a misfit of -2.0% the points were:

```
point 1
DAV:  10    -0.607433011556E+03    0.26377E-05   -0.13165E-05  2304   0.101E-02
   1 F= -.60743301E+03 E0= -.60743301E+03  d E =-.117820E-12
  in kB      20.68199    19.17554    -2.26219    -0.73694    -0.24924    -0.03966
  largest force 75.8 meV/Å
point 2
DAV:  10    -0.607437602706E+03   -0.19007E-06   -0.48256E-06  1784   0.912E-03
   1 F= -.60743760E+03 E0= -.60743760E+03  d E =-.109778E-31
  in kB      22.21720    20.61578    -0.43054    -0.76314     0.04062     0.01668
  largest force 16.8 meV/Å
point 3
DAV:   7    -0.607437913333E+03   -0.22499E-05   -0.14813E-05  2064   0.147E-02
   1 F= -.60743791E+03 E0= -.60743791E+03  d E =-.929873E-31
  in kB      22.08670    20.43578    -0.45522    -0.73730    -0.01375     0.03754
  largest force 3.6 meV/Å
```

The last point's cell, positions and forces are:

```
  volume of cell :     1223.37
      direct lattice vectors                 reciprocal lattice vectors
     7.231362272  0.001457428 -0.001835555     0.138286379  0.029862513  0.023112549
    -2.355079320 10.877035210  0.037199908    -0.000015114  0.091887668  0.013414176
    -2.108091307 -2.269784541 15.545744409     0.000016364 -0.000216355  0.064296916

 POSITION                                       TOTAL-FORCE (eV/Angst)
 -----------------------------------------------------------------------------------
      2.48390      1.53357     14.82267         0.000267     -0.000585     -0.000610
      3.42606      9.24426      0.29093         0.000575     -0.000799      0.000857
     -1.19477      8.30304      0.56461         0.000994     -0.000533      0.000470
     -2.15386      0.63659     15.13437         0.000682     -0.000022     -0.000102
     -0.68091      5.14528     15.17820         0.001352     -0.001066     -0.000305
      2.58883      2.01126      0.14295         0.000720     -0.000789      0.000318
      5.13491      1.07040      0.01477         0.001569     -0.001447      0.001350
      1.86676      4.26740     15.18299         0.000942      0.000351      0.000143
     -1.57179     -2.08672     15.22639         0.001038     -0.002231     -0.000446
     -0.63831      5.63293      0.23788         0.000921      0.000495     -0.000457
      1.96988      4.68521      0.24000         0.001206     -0.000567      0.000706
     -1.36349      7.80223     15.23727         0.000262     -0.001253     -0.000031
     -2.18011      9.73157      0.89781        -0.000280      0.000467      0.000766
      4.45015     -0.94917     14.54255         0.000946      0.001092     -0.000924
      5.28313      6.69029      0.88560        -0.000263     -0.001026      0.001721
      4.16335      2.08711     14.54337         0.000433      0.000203     -0.000429
      4.25346      2.54031      0.50354        -0.002597      0.001183      0.002138
      1.18463      2.70880     14.58432        -0.000498     -0.000051     -0.000726
      2.15247     10.40745      0.70124        -0.000432      0.000967      0.002256
      0.94790      5.70405     14.59976         0.000793     -0.000002     -0.001652
      1.02153      6.10295      0.76556         0.000271     -0.000029      0.000596
     -2.05684      6.20970     14.82297        -0.000137     -0.000293     -0.000803
      1.31033      3.08491      0.76755        -0.000810     -0.000331      0.000229
      0.08060     -1.66254     14.68259         0.000575      0.001600     -0.000882
      4.02396     -0.82494     12.41580         0.000119      0.000074      0.000554
     -2.29109     10.27361      2.99137         0.001135     -0.000114     -0.000603
      4.38118      2.63780     12.44799         0.000129      0.000400      0.000191
      4.59966      6.76575      2.96218        -0.000635      0.000184     -0.000659
      0.56425      2.78237     12.52533         0.000015      0.000460      0.000669
      4.74263      3.58380      2.28348         0.001217      0.000263      0.001087
      0.62559      6.54224     12.59526         0.000122     -0.000347     -0.000383
      3.89114     -0.13849      2.69559        -0.000313     -0.001562     -0.000460
     -3.18576      5.84468     13.06730        -0.000477     -0.001302     -0.001305
      1.12073      6.71605      2.83211         0.000517      0.000873     -0.000574
      0.18045     -1.26110     12.58866         0.000169     -0.000138      0.000696
      1.01682      2.89151      2.91291         0.001077     -0.000002     -0.001865
      1.75024      7.93805      9.29403         0.000367     -0.000632      0.000201
     -2.78179      8.51914      6.18957         0.000111     -0.000482     -0.000144
     -0.06902      1.41634      6.08192        -0.000098      0.000055     -0.000109
     -1.97066      5.12987      6.18518        -0.000124     -0.000008     -0.000261
      4.48174      0.84392      9.19339         0.000064      0.000010     -0.000850
      3.68873      4.25221      9.24305         0.000321      0.000889      0.000816
      0.09947      3.61323      9.32847        -0.000599     -0.000685      0.000144
      0.76139      9.27257      5.74328        -0.000085     -0.000009     -0.000316
      0.98888      0.11410      9.62455         0.000117     -0.000164     -0.000182
      1.57800      5.74449      6.09900         0.000474      0.000259      0.000388
     -1.97673      7.10917      9.82666         0.000523     -0.001380      0.000229
      3.69527      2.30229      5.56068         0.000279      0.000628     -0.000308
     -0.68417      7.14184      4.86193         0.000204      0.000725     -0.000685
     -1.10651      0.81956     11.39666        -0.001940      0.000112      0.001169
      3.49471      6.57780      7.76191         0.000543      0.000858     -0.000515
     -1.78594      2.79179      7.63346        -0.002352     -0.000135     -0.000902
      5.83081      1.66065      3.70008        -0.002838      0.000577     -0.000944
     -1.22388      4.75018     11.50000        -0.000660      0.001019      0.002945
      1.96915      0.57512      4.44172        -0.001640      0.001017      0.001109
      2.40809      2.23917     10.56392        -0.002613      0.001575     -0.001969
      2.88373      4.69783      3.90522        -0.001729      0.000782     -0.000522
      3.10350      7.80094     11.65167         0.000404      0.000539     -0.000511
      2.84599      8.63412      3.94555        -0.000356      0.000563      0.001458
     -0.23477      8.82404     10.96513         0.000022     -0.000237     -0.001772
 -----------------------------------------------------------------------------------
    total drift:                               -0.007001      0.003300      0.003709
```

The levels, in eV, are:

```
on the mesh  k = 0.0000 0.5000 0.0000  highest filled 3.5455  lowest empty 7.3901
on the mesh  k = 0.0000 0.0000 0.0000  highest filled 3.5289  lowest empty 7.2148
at an edge   k = 0.0000 0.5000 0.0000  highest filled 3.5455  lowest empty 7.3901
at an edge   k = 0.0000 0.0000 0.0000  highest filled 3.5290  lowest empty 7.2148
```

The gap is 7.2148 − 3.5455 = 3.6693 eV.

At a misfit of +2.0% the points were:

```
point 1
DAV:  10    -0.607450438299E+03   -0.15750E-05   -0.52641E-06  1776   0.892E-03
   1 F= -.60745044E+03 E0= -.60745044E+03  d E =-.100127E-34
  in kB     -20.36575   -19.28426     0.92191     0.55143     0.11613    -0.01220
  largest force 64.2 meV/Å
point 2
DAV:  10    -0.607453969773E+03    0.18810E-05   -0.83330E-06  1952   0.116E-02
   1 F= -.60745397E+03 E0= -.60745397E+03  d E =-.978902E-24
  in kB     -21.64091   -20.54758    -0.53738     0.61812    -0.04829     0.01914
  largest force 24.1 meV/Å
point 3
DAV:   7    -0.607454409622E+03   -0.22748E-06   -0.17377E-05  2152   0.160E-02
   1 F= -.60745441E+03 E0= -.60745441E+03  d E =-.311789E-18
  in kB     -21.56336   -20.41481    -0.60342     0.55333    -0.02042     0.03728
  largest force 5.6 meV/Å
```

The last point's cell, positions and forces are:

```
  volume of cell :     1290.63
      direct lattice vectors                 reciprocal lattice vectors
     7.526506409  0.001513683  0.010144427     0.132826077  0.028806802  0.023665775
    -2.451180104 11.321035844 -0.022910580    -0.000036960  0.088351953  0.014238935
    -2.169204433 -2.442090806 15.147432881    -0.000089011  0.000114341  0.066023474

 POSITION                                       TOTAL-FORCE (eV/Angst)
 -----------------------------------------------------------------------------------
      2.57696      1.60903     14.48366         0.000559      0.004650      0.001904
      3.52040      9.70349      0.20446         0.001389      0.002736     -0.001209
     -1.32435      8.71957      0.44852         0.000012      0.002213     -0.000292
     -2.26501      0.62682     14.78312        -0.000481      0.000388     -0.000654
     -0.73787      5.35451     14.80968         0.000307      0.002837      0.001660
      2.66405      2.16331      0.08309        -0.000122      0.001643     -0.000852
      3.13052     -1.26306     15.14240        -0.001336      0.001469     -0.001333
      1.90321      4.42609     14.74865        -0.000380      0.002736     -0.000656
     -1.64560     -2.18434     14.88538         0.001545      0.000387      0.000520
     -0.70964      5.93565      0.18484        -0.000919      0.001949      0.000282
      1.99303      4.93318      0.18338        -0.001849      0.001502     -0.000047
     -1.44318      8.10531     14.82746        -0.000118      0.002404      0.000647
     -2.34281     10.15017      0.79717        -0.000283     -0.000084     -0.001212
      4.65703     -1.00376     14.23794         0.000411      0.000537      0.002521
      5.49115      7.06503      0.74741         0.001602      0.001708     -0.002644
      4.30404      2.09257     14.22048        -0.000153     -0.001220      0.003025
      4.36371      2.66459      0.44904        -0.000033     -0.001906     -0.003898
      1.26027      2.80127     14.21925         0.000543     -0.000021      0.001929
      2.23552     10.90751      0.57590         0.000386      0.000042     -0.002338
      0.92201      5.87155     14.23731        -0.001247     -0.001497      0.002373
      0.99293      6.36762      0.67662         0.000287     -0.001155     -0.003274
     -2.10868      6.46545     14.42663         0.000762     -0.000716      0.002366
      1.37456      3.28021      0.69833         0.000626     -0.000133     -0.002513
      0.04564     -1.79046     14.36234         0.000300      0.000132      0.002350
      4.28121     -0.98866     12.09556         0.000305     -0.001120     -0.001273
     -2.40203     10.65875      2.90377         0.000342     -0.000784      0.002737
      4.66317      2.60975     12.13658         0.000507     -0.001068     -0.002274
      4.74895      7.01912      2.80153        -0.000395     -0.000340      0.001259
      0.63882      2.78387     12.15228         0.000058      0.002337     -0.000049
      4.86645      3.60313      2.29560         0.000712     -0.001974      0.003404
      0.72847      6.66196     12.20344        -0.000194      0.000579     -0.001999
      4.13570     -0.17594      2.66868         0.001666      0.004788      0.000400
     -3.12906      6.00230     12.61374         0.000569      0.003944      0.001892
      1.16638      6.92755      2.76003        -0.001660     -0.005244      0.000990
      0.17706     -1.46456     12.24563        -0.000916     -0.001304     -0.000403
      1.06712      2.99065      2.83430         0.000904      0.000839      0.001817
      1.89929      8.16862      9.03353        -0.000111     -0.000683     -0.000194
      4.56052      8.68603      5.99873        -0.000124      0.000145      0.000253
     -0.04449      1.44191      5.92077         0.001062     -0.000063      0.000077
     -2.10506      5.26293      5.91347         0.000493     -0.001247     -0.000536
      4.80529      0.92386      8.94427        -0.000121      0.000232     -0.001166
      3.97506      4.36005      9.04917        -0.000548     -0.000584     -0.000490
      0.18623      3.70293      8.98442         0.000136     -0.000040     -0.000790
      0.66706      9.54678      5.46644         0.000604      0.000890     -0.000147
      1.22183      0.08250      9.46340        -0.000169     -0.000873     -0.000019
      1.66652      5.92743      5.96465        -0.000850     -0.000115      0.000112
     -2.00046      7.36243      9.48798         0.000283     -0.000236      0.000551
      3.88603      2.26401      5.46326        -0.000091     -0.000824     -0.000006
     -0.77260      7.36715      4.69123        -0.003089     -0.000567     -0.003952
     -1.06853      0.73385     11.11964        -0.000072     -0.002905      0.002013
      3.66351      6.70164      7.56843        -0.000927     -0.000110      0.000293
     -1.79744      2.91215      7.38143         0.001372     -0.000895     -0.000179
      6.10631      1.65677      3.59025        -0.000319     -0.004563      0.001544
     -1.16783      4.80386     11.14836        -0.000275     -0.001680      0.000382
      2.07513      0.58293      4.30064         0.001883     -0.000766     -0.002146
      2.62098      2.27182     10.27178         0.000328      0.000704      0.000219
      2.97620      4.87614      3.77127        -0.002060     -0.001442     -0.000259
      3.27345      8.01325     11.36219         0.000712     -0.002890      0.000868
      2.93461      8.92924      3.78587        -0.001836     -0.001145     -0.003805
     -0.19260      9.06678     10.66202         0.000012     -0.001594      0.002223
 -----------------------------------------------------------------------------------
    total drift:                               -0.006689      0.008329     -0.006980
```

The levels, in eV, are:

```
on the mesh  k = 0.0000 0.5000 0.0000  highest filled 3.0435  lowest empty 6.8671
on the mesh  k = 0.0000 0.0000 0.0000  highest filled 3.0405  lowest empty 6.4137
at an edge   k = 0.0000 0.5000 0.0000  highest filled 3.0438  lowest empty 6.8672
at an edge   k = 0.0000 0.0000 0.0000  highest filled 3.0409  lowest empty 6.4137
```

The gap is 6.4137 − 3.0438 = 3.3699 eV.

The stress that the unstrained cell keeps does work on any strain, which would favour one sign. So the strain energy is the energy less V₀ σ₀:ε, where ε is the whole strain of the relaxed cell. Together, the points are:

| misfit (%) | energy (meV/atom) | strain energy (meV/atom) | from the elastic tensor (meV/atom) | mean tension in the plane (GPa) | strain along the normal (%) | space group | gap (eV) |
| --- | --- | --- | --- | --- | --- | --- | --- |
| -2.0 | 5.68 | 5.63 | 5.52 | -2.175 | 1.37 | P1 | 3.669 |
| 0.0 | 0.00 | 0.00 | 0.00 | 0.000 | 0.00 | P1 | 3.548 |
| 2.0 | 5.40 | 5.44 | 5.52 | 2.053 | -1.28 | P1 | 3.370 |

The elastic tensor gives this plane a biaxial modulus M of 105.6 GPa, an energy of M e² per volume, and a strain along the normal of -0.66 e. The strain energies depart from that as the response stops being linear.

A strain can split a band edge or change which band it is, so the gap's slope is given for each side, from the unstrained point and the nearest other. For each 1% by which the misfit rises it is -61 meV when squeezed and -89 meV when stretched.

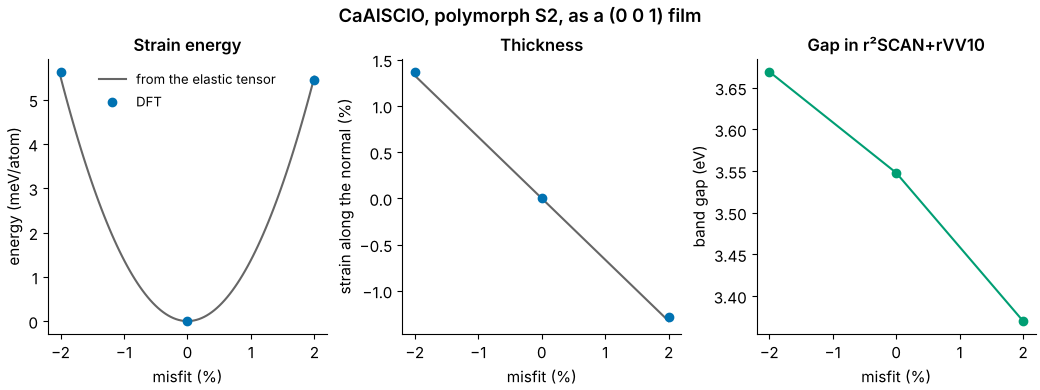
The strain energy of polymorph S2 when its (0 0 1) plane is stretched or squeezed equally in all directions (left), and its strain along the normal (middle) and its gap in DFT (right). The grey lines are what the elastic tensor predicts.

### How far to trust it

The error bars are those of the fits, and leave out the functional's error and the effect of temperature. These runs follow this polymorph alone, in its own cell and symmetry, so they would miss most transitions. These gaps are those of r²SCAN+rVV10, which are usually too small, so their changes mean more than their sizes.
